# Phonon polaritons: Er3Al4O4F13, polymorph S1

The nominal charges in Er3Al4O4F13 are Er +3, Al +3, O -2 and F -1.

The modes are from r²SCAN+rVV10, and the response to a field from r²SCAN, in our DFT code. The log of the vibrations tells of the 4f electrons.

Light and a polar vibration of the same frequency mix into a phonon polariton. Its wave vector is k = 2πν√ε(ν), where ε(ν) is ε∞ plus each mode's S/(ν₀² − ν²). The strengths S follow from the Born charges and the modes, and are printed in the log of the infrared spectrum.

With ε∞ of 2.428, 2.543 and 2.498 along x, y and z, and without damping, these give the following. A dash marks a negative permittivity, at which no wave travels. Only the diagonal is used, which is approximate in a crystal of this low symmetry.

| cm⁻¹ | ε xx | ε yy | ε zz | k/2π along x, y, z's fields (cm⁻¹) |
| --- | --- | --- | --- | --- |
| 15.4 | 9.85 | 8.61 | 9.12 | 48 45 47 |
| 30.4 | 10.16 | 8.81 | 9.39 | 97 90 93 |
| 45.4 | 10.85 | 9.27 | 10.01 | 150 138 144 |
| 60.4 | 13.21 | 11.03 | 12.25 | 220 201 211 |
| 75.4 | 8.52 | 6.96 | 7.60 | 220 199 208 |
| 90.4 | 11.55 | 7.06 | 3.73 | 307 240 174 |
| 105.4 | 36.31 | 7.32 | 12.86 | 635 285 378 |
| 120.4 | -2.05 | 9.26 | 12.85 | – 366 432 |
| 135.4 | 9.70 | 11.20 | 3.70 | 422 453 260 |
| 150.4 | -205.44 | -56.58 | 5.30 | – – 346 |
| 165.4 | -83.32 | -101.79 | -116.81 | – – – |
| 180.4 | 2.34 | -0.73 | 25.04 | 276 – 903 |
| 195.4 | -0.36 | 17.54 | -11.55 | – 818 – |
| 210.4 | 8.40 | 2.83 | 0.40 | 610 354 133 |
| 225.4 | 46.64 | 10.71 | -2.35 | 1539 738 – |
| 240.4 | -5.63 | 9.25 | -3.79 | – 731 – |
| 255.4 | -7.86 | -25.50 | 5.71 | – – 610 |
| 270.4 | 1.26 | -0.53 | 1.63 | 304 – 345 |
| 285.4 | 1.20 | 3.76 | 0.87 | 312 553 266 |
| 300.4 | 2.84 | 4.19 | 2.83 | 506 615 505 |
| 315.4 | 2.61 | 28.28 | 1.55 | 509 1677 392 |
| 330.4 | 11.13 | 9.25 | 7.82 | 1102 1005 924 |
| 345.4 | 6.20 | -0.70 | 5.89 | 860 – 839 |
| 360.4 | 2.78 | 2.95 | 4.99 | 600 619 805 |
| 375.4 | 11.99 | -2.71 | -4.71 | 1300 – – |
| 390.4 | 2.06 | 2.82 | 6.14 | 560 656 968 |
| 405.4 | -3.23 | 8.25 | -27.08 | – 1164 – |
| 420.4 | 5.50 | 9.28 | 14.63 | 986 1280 1608 |
| 435.4 | -2.26 | 7.66 | -6.24 | – 1205 – |
| 450.4 | -3.20 | 3.34 | 1.33 | – 823 520 |
| 465.4 | -0.23 | -4.92 | 3.64 | – – 888 |
| 480.4 | -11.85 | -5.18 | -108.68 | – – – |
| 495.4 | 3.08 | -0.43 | 5.48 | 869 – 1160 |
| 510.4 | -1.27 | -7.33 | -3.06 | – – – |
| 525.4 | 3.53 | 1.23 | 5.27 | 987 582 1206 |
| 540.4 | 3.78 | 4.09 | -5.43 | 1051 1093 – |
| 555.4 | -7.70 | -17.70 | -4.41 | – – – |
| 570.4 | 28.81 | 22.65 | 1.26 | 3062 2715 641 |
| 585.4 | 14.96 | 2.18 | -1.26 | 2265 863 – |
| 600.4 | -4.52 | 0.50 | -0.12 | – 425 – |
| 615.4 | -0.45 | 3.16 | 0.77 | – 1094 538 |
| 630.4 | -2.64 | -6.72 | 1.30 | – – 718 |
| 645.4 | 0.53 | 1.67 | 2.76 | 469 833 1072 |
| 660.4 | 0.32 | -3.23 | -0.38 | 373 – – |
| 675.4 | 1.40 | 0.90 | 1.09 | 798 640 704 |
| 690.4 | 2.22 | 2.72 | 1.52 | 1029 1139 851 |
| 705.4 | 8.96 | 63.25 | 1.86 | 2111 5610 961 |
| 720.4 | 9.17 | 6.13 | 2.15 | 2181 1783 1057 |
| 735.4 | -2.99 | -3.91 | 2.25 | – – 1103 |
| 750.4 | 0.40 | -0.89 | 2.57 | 477 – 1202 |
| 765.4 | 2.39 | 0.08 | 2.93 | 1184 211 1310 |
| 780.4 | -15.04 | 0.47 | 3.39 | – 538 1438 |
| 795.4 | -0.53 | 1.38 | 4.67 | – 933 1718 |
| 810.4 | -0.71 | -1.33 | -2.64 | – – – |
| 825.4 | 1.06 | 1.76 | 4.11 | 849 1093 1673 |
| 840.4 | -1.43 | -2.68 | 1.27 | – – 948 |
| 855.4 | 0.40 | 0.18 | 8.85 | 542 359 2545 |
| 870.4 | 0.57 | 0.64 | -20.41 | 655 695 – |
| 885.4 | 0.87 | 0.88 | -3.36 | 827 830 – |
| 900.4 | 1.03 | 1.04 | -1.18 | 913 918 – |
| 915.4 | 1.14 | 1.16 | -0.28 | 979 986 – |
| 930.4 | 1.24 | 1.26 | 0.22 | 1035 1044 439 |
| 945.4 | 1.32 | 1.34 | 0.55 | 1084 1095 701 |
| 960.4 | 1.38 | 1.41 | 0.78 | 1130 1141 850 |
| 975.4 | 1.44 | 1.47 | 0.96 | 1171 1184 955 |
| 990.4 | 1.50 | 1.53 | 1.10 | 1211 1225 1038 |
| 1005.4 | 1.54 | 1.58 | 1.21 | 1249 1264 1107 |
| 1020.4 | 1.58 | 1.62 | 1.31 | 1285 1301 1166 |
| 1035.4 | 1.62 | 1.67 | 1.39 | 1319 1336 1219 |
| 1050.4 | 1.66 | 1.70 | 1.46 | 1353 1371 1268 |
| 1065.4 | 1.69 | 1.74 | 1.52 | 1386 1405 1312 |
| 1080.4 | 1.72 | 1.77 | 1.57 | 1418 1438 1354 |
| 1095.4 | 1.75 | 1.80 | 1.62 | 1449 1470 1394 |
| 1110.4 | 1.78 | 1.83 | 1.66 | 1480 1502 1432 |
| 1125.4 | 1.80 | 1.86 | 1.70 | 1510 1533 1468 |
| 1140.4 | 1.82 | 1.88 | 1.74 | 1540 1564 1504 |

Where some of the whole tensor's principal values are negative and others positive the crystal is hyperbolic, and guides light on cones. These are the ranges over which the number of negative values stays the same, leaving out those narrower than 3 cm⁻¹:

| From (cm⁻¹) | To (cm⁻¹) | Signs |
| --- | --- | --- |
| 69 | 74 | one principal value negative |
| 107 | 110 | one principal value negative |
| 117 | 123 | one principal value negative |
| 125 | 129 | one principal value negative |
| 150 | 164 | one principal value negative |
| 165 | 173 | one principal value negative |
| 173 | 182 | one principal value negative |
| 184 | 187 | one principal value negative |
| 192 | 199 | one principal value negative |
| 201 | 206 | two negative |
| 207 | 213 | one principal value negative |
| 222 | 227 | one principal value negative |
| 229 | 236 | one principal value negative |
| 241 | 252 | one principal value negative |
| 252 | 255 | two negative |
| 255 | 264 | one principal value negative |
| 264 | 267 | two negative |
| 267 | 277 | one principal value negative |
| 277 | 281 | two negative |
| 282 | 285 | one principal value negative |
| 309 | 312 | one principal value negative |
| 317 | 322 | one principal value negative |
| 337 | 350 | one principal value negative |
| 352 | 360 | one principal value negative |
| 367 | 371 | one principal value negative |
| 374 | 377 | one principal value negative |
| 381 | 386 | one principal value negative |
| 404 | 410 | one principal value negative |
| 424 | 432 | one principal value negative |
| 433 | 440 | two negative |
| 440 | 443 | one principal value negative |
| 444 | 455 | one principal value negative |
| 459 | 463 | two negative |
| 463 | 467 | one principal value negative |
| 469 | 480 | one principal value negative |
| 480 | 489 | two negative |
| 493 | 500 | one principal value negative |
| 503 | 508 | one principal value negative |
| 508 | 518 | two negative |
| 518 | 530 | one principal value negative |
| 533 | 553 | one principal value negative |
| 553 | 558 | two negative |
| 558 | 569 | one principal value negative |
| 571 | 580 | one principal value negative |
| 580 | 589 | two negative |
| 589 | 596 | all three negative |
| 596 | 601 | two negative |
| 601 | 622 | one principal value negative |
| 627 | 644 | one principal value negative |
| 653 | 656 | one principal value negative |
| 656 | 662 | two negative |
| 662 | 682 | one principal value negative |
| 706 | 716 | one principal value negative |
| 726 | 774 | one principal value negative |
| 779 | 807 | one principal value negative |
| 808 | 813 | two negative |
| 813 | 821 | one principal value negative |
| 836 | 858 | one principal value negative |
| 866 | 924 | one principal value negative |

A flat face binds a surface polariton near where ε rises through −1, and a small sphere resonates where it rises through −2. Taking each axis as if it were isotropic, and leaving out crossings that lie within 1 cm⁻¹ of a mode with strength along that axis:

| Axis | ε = −1 (cm⁻¹) | ε = −2 (cm⁻¹) |
| --- | --- | --- |
| x | 70, 110, 121, 158, 170, 185, 195, 238, 243, 261, 266, 281, 340, 354, 383, 406, 436, 452, 463, 470, 482, 504, 511, 535, 558, 573, 581, 612, 634, 657, 741, 792, 810, 841 | 70, 110, 120, 157, 170, 185, 195, 238, 242, 260, 265, 280, 339, 353, 382, 406, 435, 451, 461, 481, 504, 510, 535, 557, 573, 608, 631, 738, 788, 809, 839 |
| y | 70, 97, 152, 169, 208, 229, 269, 321, 345, 351, 357, 369, 376, 379, 412, 427, 449, 467, 479, 483, 495, 517, 564, 579, 594, 636, 664, 711, 749, 811, 844 | 70, 97, 152, 168, 207, 229, 268, 321, 344, 351, 369, 376, 379, 412, 426, 448, 467, 478, 481, 494, 515, 562, 577, 593, 634, 662, 710, 742, 810, 841 |
| z | 70, 90, 118, 129, 168, 187, 198, 209, 221, 241, 268, 282, 312, 333, 351, 376, 379, 408, 411, 431, 439, 447, 457, 487, 513, 548, 562, 586, 594, 655, 659, 811, 839, 903 | 70, 89, 118, 129, 168, 187, 198, 208, 221, 226, 241, 268, 281, 311, 376, 379, 408, 430, 438, 446, 456, 486, 512, 546, 558, 584, 591, 655, 658, 811, 838, 893 |

With a break of under 0.5 cm⁻¹ taken as none, the widest band in which ε is under −1 is 589.0–612.5 cm⁻¹ along x, 726.0–749.2 cm⁻¹ along y and 866.3–902.6 cm⁻¹ along z. Such a band can end within 1 cm⁻¹ of a mode, and so at a crossing that the table leaves out.

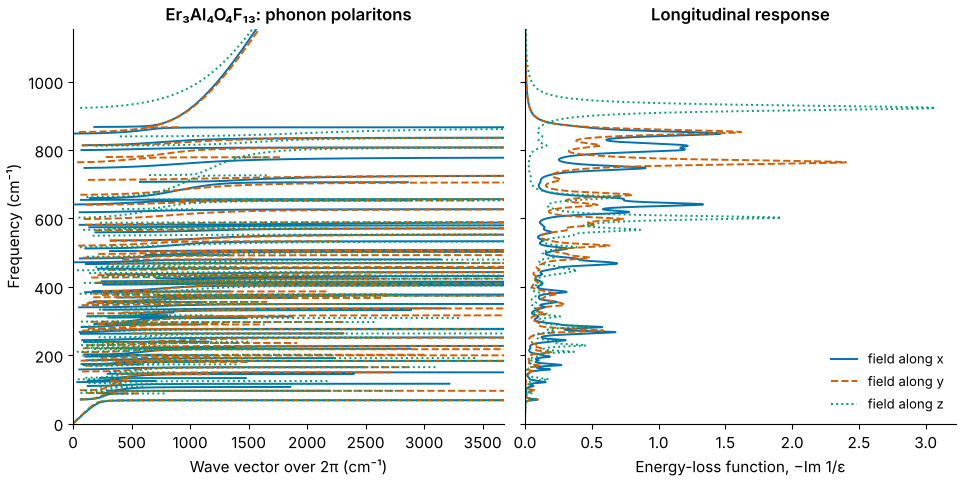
Left: the dispersion of light in polymorph S1 of Er3Al4O4F13, without damping, for a field along each Cartesian axis. No wave travels where a curve is missing. Right: the energy-loss function with the assumed widths, which peaks at the longitudinal frequencies.

The widest ranges over which it is hyperbolic without a break, on a grid with steps of 0.19 cm⁻¹, are 222–285, 866–924 and 726–774 cm⁻¹.
